# Powder patterns and thermal motion: Al5N3P2O12, polymorph S1

DFT here is VASP in r²SCAN+rVV10.

The nominal charges in Al5N3P2O12 are Al +3, N +5, P -3 and O -2.

The phonons here are calculated in the learned interatomic potential that was used for the structure search.

A powder pattern is how a laboratory would recognise the phase. The lines' places follow from the cell by Bragg's law, λ = 2d sin θ, and their strengths from the structure factor F = Σ f·exp(−2π² g·U·g)·exp(2πi g·r), summed over the atoms. Here g is the reciprocal vector of length 1/d, r an atom's place, U its tensor of mean square displacements, and f its scattering strength. For X-rays f starts at the atomic number and falls with sin θ/λ, and for neutrons it's a fixed length, which doesn't grow with the atomic number. Both come from standard tables for neutral, natural atoms. The wavelength is set to λ = 1.5406 Å (copper Kα₁) throughout.

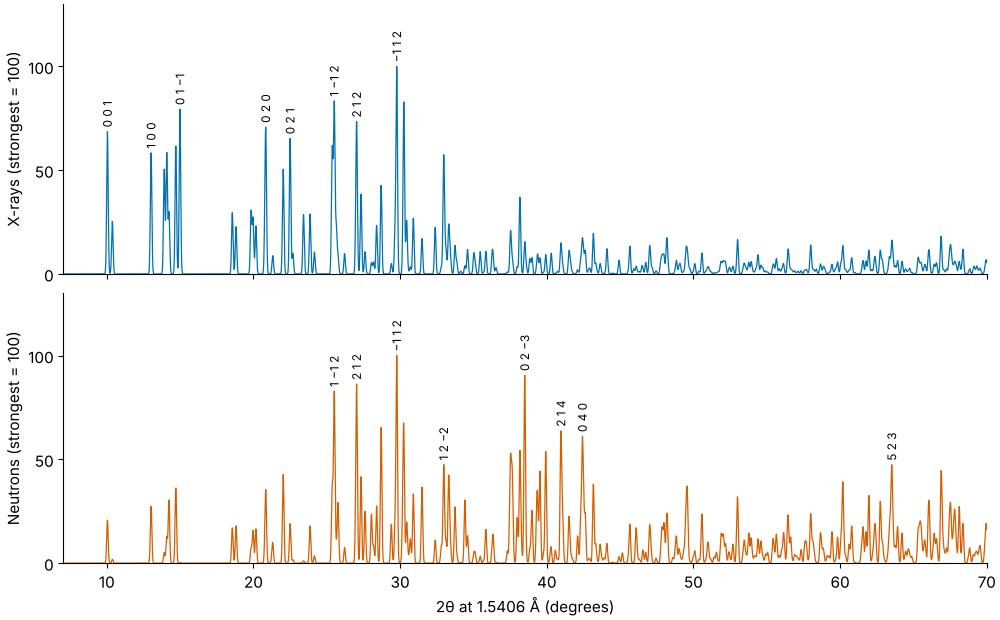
The calculated powder pattern of S1, for X-rays (top) and neutrons (bottom). Lines are given a full width of 0.12°, and some strong peaks are labelled, in the conventional cell of S1, by the reflection that adds the most at their top.

## Polymorph S1

DFT's static cell, in P1, has a = 7.417, b = 8.930 and c = 9.240 Å, with α = 80.5°, β = 72.0° and γ = 71.9°. The thermal strain comes from the learned potential's phonons in twelve strained cells. To first order it is the elastic compliance times Σ E·γ/V, where E is a mode's energy with its zero-point part, γ its Grüneisen tensor and V the volume. At 300 K that gives 0.23%, 0.58% and 0.42% along a, b and c. The cell then has a = 7.434, b = 8.982 and c = 9.279 Å, with α = 80.6°, β = 72.0° and γ = 71.9°, which is 1.3% larger in volume. The fractional coordinates are left as DFT's.

### Thermal motion

An atom of mass m has U = Σ E·e·e*/(m·ω²), averaged over the mesh's wave vectors and summed over the branches, where E is a mode's energy with its zero-point part and e the atom's part of its eigenvector. These come from the learned potential's harmonic phonons, on a mesh of 8×6×6. A finite mesh misses a little of the longest waves' motion. At 300 K the distinct sites have the following, in Å², with B = 8π²U for the mean.

| Element and Wyckoff letter | x | y | z | Least U | Middle | Greatest | Mean U | B |
| --- | --- | --- | --- | --- | --- | --- | --- | --- |
| N a | 0.8383 | 0.3033 | 0.5488 | 0.0105 | 0.0162 | 0.0165 | 0.0144 | 1.13 |
| N a | 0.4696 | 0.5090 | 0.7233 | 0.0251 | 0.0305 | 0.0885 | 0.0481 | 3.79 |
| N a | 0.2619 | 0.7763 | 0.0119 | 0.0323 | 0.0344 | 0.0529 | 0.0399 | 3.15 |
| N a | 0.1667 | 0.8982 | 0.0186 | 0.0222 | 0.0418 | 0.0592 | 0.0411 | 3.24 |
| N a | 0.5673 | 0.5604 | 0.7551 | 0.0201 | 0.0424 | 0.0740 | 0.0455 | 3.59 |
| N a | 0.7991 | 0.2222 | 0.6482 | 0.0106 | 0.0180 | 0.0620 | 0.0302 | 2.38 |
| O a | 0.4060 | 0.8592 | 0.6588 | 0.0049 | 0.0091 | 0.0200 | 0.0113 | 0.89 |
| O a | 0.1288 | 0.3136 | 0.3004 | 0.0052 | 0.0070 | 0.0096 | 0.0073 | 0.57 |
| O a | 0.6684 | 0.5055 | 0.3630 | 0.0054 | 0.0082 | 0.0147 | 0.0095 | 0.75 |
| O a | 0.7035 | 0.5072 | 0.0853 | 0.0059 | 0.0068 | 0.0098 | 0.0075 | 0.59 |
| O a | 0.6240 | 0.0888 | 0.4872 | 0.0056 | 0.0117 | 0.0141 | 0.0105 | 0.83 |
| O a | 0.7385 | 0.9261 | 0.2678 | 0.0052 | 0.0076 | 0.0165 | 0.0098 | 0.77 |
| O a | 0.8929 | 0.3033 | 0.8713 | 0.0053 | 0.0103 | 0.0138 | 0.0098 | 0.77 |
| O a | 0.0195 | 0.5414 | 0.8072 | 0.0055 | 0.0061 | 0.0087 | 0.0068 | 0.53 |
| O a | 0.3732 | 0.0516 | 0.1447 | 0.0049 | 0.0060 | 0.0088 | 0.0066 | 0.52 |
| O a | 0.3724 | 0.5230 | 0.2711 | 0.0043 | 0.0087 | 0.0121 | 0.0084 | 0.66 |
| O a | 0.5344 | 0.0551 | 0.8105 | 0.0047 | 0.0065 | 0.0126 | 0.0079 | 0.63 |
| O a | 0.7093 | 0.2198 | 0.2258 | 0.0054 | 0.0076 | 0.0240 | 0.0123 | 0.97 |
| O a | 0.7982 | 0.8344 | 0.6807 | 0.0054 | 0.0059 | 0.0124 | 0.0079 | 0.62 |
| O a | 0.2376 | 0.0201 | 0.4750 | 0.0055 | 0.0118 | 0.0188 | 0.0120 | 0.95 |
| O a | 0.0233 | 0.5619 | 0.1514 | 0.0050 | 0.0072 | 0.0082 | 0.0068 | 0.54 |
| O a | 0.7895 | 0.7976 | 0.9815 | 0.0052 | 0.0060 | 0.0109 | 0.0074 | 0.58 |
| O a | 0.7005 | 0.0845 | 0.9883 | 0.0052 | 0.0061 | 0.0071 | 0.0061 | 0.48 |
| O a | 0.1909 | 0.2887 | 0.9392 | 0.0055 | 0.0118 | 0.0171 | 0.0114 | 0.90 |
| O a | 0.9758 | 0.0366 | 0.3264 | 0.0050 | 0.0180 | 0.0210 | 0.0147 | 1.16 |
| O a | 0.4570 | 0.3484 | 0.0277 | 0.0055 | 0.0060 | 0.0088 | 0.0068 | 0.54 |
| O a | 0.1972 | 0.7445 | 0.5676 | 0.0053 | 0.0092 | 0.0142 | 0.0096 | 0.76 |
| O a | 0.0419 | 0.9649 | 0.7438 | 0.0058 | 0.0080 | 0.0273 | 0.0137 | 1.08 |
| O a | 0.9539 | 0.5747 | 0.4912 | 0.0045 | 0.0123 | 0.0146 | 0.0104 | 0.82 |
| O a | 0.5118 | 0.7530 | 0.2283 | 0.0054 | 0.0098 | 0.0158 | 0.0103 | 0.82 |
| Al a | 0.1775 | 0.1062 | 0.3077 | 0.0046 | 0.0055 | 0.0062 | 0.0054 | 0.43 |
| Al a | 0.7089 | 0.2743 | 0.0337 | 0.0051 | 0.0056 | 0.0084 | 0.0063 | 0.50 |
| Al a | 0.9142 | 0.4841 | 0.3609 | 0.0046 | 0.0057 | 0.0082 | 0.0062 | 0.49 |
| Al a | 0.4256 | 0.1739 | 0.9678 | 0.0050 | 0.0051 | 0.0063 | 0.0055 | 0.43 |
| Al a | 0.9915 | 0.6640 | 0.6233 | 0.0043 | 0.0059 | 0.0064 | 0.0055 | 0.44 |
| Al a | 0.6175 | 0.9144 | 0.1354 | 0.0048 | 0.0054 | 0.0062 | 0.0055 | 0.43 |
| Al a | 0.7948 | 0.9532 | 0.8305 | 0.0048 | 0.0052 | 0.0067 | 0.0056 | 0.44 |
| Al a | 0.9059 | 0.5968 | 0.0017 | 0.0048 | 0.0055 | 0.0060 | 0.0054 | 0.43 |
| Al a | 0.2603 | 0.4436 | 0.1710 | 0.0045 | 0.0057 | 0.0081 | 0.0061 | 0.48 |
| Al a | 0.5757 | 0.9585 | 0.6491 | 0.0043 | 0.0056 | 0.0079 | 0.0059 | 0.47 |
| P a | 0.1009 | 0.3322 | 0.7977 | 0.0049 | 0.0064 | 0.0075 | 0.0062 | 0.49 |
| P a | 0.7621 | 0.0673 | 0.3257 | 0.0044 | 0.0048 | 0.0088 | 0.0060 | 0.47 |
| P a | 0.2166 | 0.8964 | 0.6099 | 0.0041 | 0.0054 | 0.0082 | 0.0059 | 0.46 |
| P a | 0.5578 | 0.5751 | 0.2415 | 0.0040 | 0.0058 | 0.0065 | 0.0054 | 0.43 |

| T (K) | Mean U of N | Mean U of O | Mean U of Al | Mean U of P |
| --- | --- | --- | --- | --- |
| 0 | 0.0082 | 0.0033 | 0.0020 | 0.0018 |
| 100 | 0.0142 | 0.0045 | 0.0028 | 0.0026 |
| 200 | 0.0250 | 0.0068 | 0.0042 | 0.0042 |
| 300 | 0.0365 | 0.0094 | 0.0057 | 0.0059 |
| 400 | 0.0482 | 0.0121 | 0.0074 | 0.0076 |
| 600 | 0.0718 | 0.0176 | 0.0108 | 0.0112 |
| 900 | 0.1073 | 0.0261 | 0.0160 | 0.0166 |

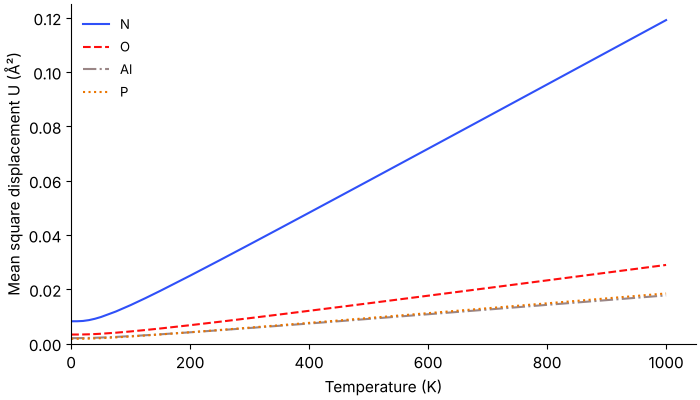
The harmonic mean square displacement along one direction in S1, averaged over directions and over each element's atoms. What remains at 0 K is zero-point motion.

### The strongest X-ray line, worked through

For −1 1 2, d = 2.9987 Å, so 2θ = 29.77° and sin θ/λ = 0.1667 per Å. Each element's sum is over its atoms in the calculated cell of 44, and holds their phases and thermal factors.

| Element | f (electrons) | Sum, real part | Imaginary part |
| --- | --- | --- | --- |
| N | 5.11 | −3.649 | −2.295 |
| O | 6.19 | 2.056 | −5.966 |
| Al | 9.72 | −3.614 | −4.716 |
| P | 11.16 | 1.214 | −1.724 |

Adding f times each sum gives |F| = 117.0 electrons. The line's strength is |F|² times the number of equivalent reflections, 2, times the Lorentz and polarisation factor (1 + cos²2θ)/(sin²θ·cos θ) = 27.5. Neutrons have the same form without the factor 1 + cos²2θ.

### Lines

From 2θ = 3.1° to 70°, 427 distinct reflections reach 1% of the strongest for X-rays or for neutrons. These are the 150 strongest. Reflections that overlap are listed apart.

| h k l | d (Å) | 2θ (°) | Equivalents | X-ray F (electrons) | X-ray strength (strongest = 100) | Neutron F (fm) | Neutron strength (strongest = 100) |
| --- | --- | --- | --- | --- | --- | --- | --- |
| 0 0 1 | 8.7996 | 10.04 | 2 | 31.9 | 69.8 | 13.7 | 21.0 |
| 0 1 0 | 8.5163 | 10.38 | 2 | 20.1 | 25.8 | 4.3 | 1.9 |
| 1 0 0 | 6.7936 | 13.02 | 2 | 38.3 | 59.3 | 20.3 | 27.8 |
| 0 1 1 | 6.3584 | 13.92 | 2 | 38.0 | 51.2 | 9.3 | 5.2 |
| 1 0 1 | 6.2810 | 14.09 | 2 | 41.3 | 58.9 | 14.8 | 12.6 |
| 1 1 0 | 6.2150 | 14.24 | 2 | 29.7 | 29.7 | 23.3 | 30.8 |
| 1 1 1 | 6.0191 | 14.71 | 2 | 44.5 | 62.6 | 26.3 | 36.7 |
| 0 1 −1 | 5.9058 | 14.99 | 2 | 51.5 | 80.7 | 2.1 | 0.2 |
| 1 0 −1 | 4.7774 | 18.56 | 2 | 39.1 | 30.0 | 22.7 | 17.3 |
| 1 −1 0 | 4.7129 | 18.81 | 2 | 34.8 | 23.1 | 23.6 | 18.3 |
| 1 1 −1 | 4.4719 | 19.84 | 2 | 42.1 | 30.3 | 15.5 | 7.1 |
| 1 −1 1 | 4.4425 | 19.97 | 2 | 39.8 | 26.7 | 23.3 | 15.8 |
| 0 0 2 | 4.3998 | 20.17 | 2 | 37.7 | 23.5 | 24.2 | 16.8 |
| 1 0 2 | 4.2695 | 20.79 | 2 | 36.4 | 20.6 | 17.1 | 7.8 |
| 0 2 0 | 4.2581 | 20.84 | 2 | 62.0 | 59.4 | 30.1 | 24.3 |
| 1 2 0 | 4.1635 | 21.32 | 2 | 23.4 | 8.1 | 16.8 | 7.2 |
| 0 1 2 | 4.0321 | 22.03 | 2 | 61.0 | 51.3 | 42.5 | 43.4 |
| 0 2 1 | 3.9488 | 22.50 | 2 | 71.0 | 66.5 | 29.0 | 19.4 |
| −1 1 1 | 3.9163 | 22.69 | 2 | 27.8 | 10.0 | 8.4 | 1.6 |
| 0 1 −2 | 3.7964 | 23.41 | 2 | 49.0 | 29.1 | 7.3 | 1.1 |
| 0 2 −1 | 3.7267 | 23.86 | 2 | 50.2 | 29.4 | 29.8 | 18.2 |
| 2 1 1 | 3.6810 | 24.16 | 2 | 30.8 | 10.8 | 13.4 | 3.6 |
| 2 0 1 | 3.5111 | 25.35 | 2 | 41.4 | 17.6 | 21.3 | 8.3 |
| 2 1 0 | 3.5067 | 25.38 | 2 | 66.7 | 45.6 | 40.5 | 29.9 |
| 1 −1 2 | 3.4890 | 25.51 | 2 | 90.1 | 82.3 | 67.6 | 82.8 |
| 1 2 2 | 3.4709 | 25.64 | 2 | 47.3 | 22.4 | 20.6 | 7.6 |
| 1 2 −1 | 3.4550 | 25.76 | 2 | 30.5 | 9.2 | 40.5 | 29.2 |
| 2 0 0 | 3.3968 | 26.21 | 2 | 32.2 | 9.9 | 21.0 | 7.6 |
| 1 0 −2 | 3.3007 | 26.99 | 2 | 44.2 | 17.6 | 38.7 | 24.3 |
| 2 1 2 | 3.2949 | 27.04 | 2 | 83.5 | 62.5 | 66.0 | 70.6 |
| 2 2 1 | 3.2605 | 27.33 | 2 | 66.8 | 39.1 | 51.6 | 42.3 |
| 1 −2 0 | 3.2283 | 27.61 | 2 | 35.6 | 10.8 | 40.4 | 25.4 |
| 0 2 2 | 3.1792 | 28.04 | 2 | 25.7 | 5.5 | 39.8 | 23.9 |
| 1 1 −2 | 3.1631 | 28.19 | 2 | 26.5 | 5.8 | 23.6 | 8.4 |
| 2 0 2 | 3.1405 | 28.40 | 2 | 54.2 | 23.7 | 43.6 | 28.0 |
| 2 2 0 | 3.1075 | 28.70 | 2 | 62.1 | 30.5 | 62.1 | 55.8 |
| 1 −2 1 | 3.1073 | 28.71 | 2 | 40.5 | 12.9 | 27.0 | 10.6 |
| 1 1 3 | 3.0357 | 29.40 | 2 | 26.1 | 5.1 | 37.1 | 19.0 |
| 2 2 2 | 3.0096 | 29.66 | 2 | 46.9 | 16.2 | 33.8 | 15.6 |
| −1 1 2 | 2.9987 | 29.77 | 2 | 117.0 | 100.0 | 86.1 | 100.0 |
| −1 2 1 | 2.9596 | 30.17 | 2 | 15.4 | 1.7 | 35.3 | 16.4 |
| 0 2 −2 | 2.9529 | 30.24 | 2 | 82.9 | 48.5 | 58.2 | 44.4 |
| 1 3 1 | 2.9509 | 30.26 | 2 | 71.8 | 36.4 | 34.8 | 15.9 |
| 0 0 3 | 2.9332 | 30.45 | 2 | 55.2 | 21.2 | 38.0 | 18.7 |
| 2 0 −1 | 2.9105 | 30.69 | 2 | 22.7 | 3.5 | 30.5 | 11.8 |
| 2 −1 0 | 2.8917 | 30.90 | 2 | 63.6 | 27.3 | 51.8 | 33.8 |
| 0 3 0 | 2.8388 | 31.49 | 2 | 46.7 | 14.1 | 39.0 | 18.5 |
| 0 1 3 | 2.8385 | 31.49 | 2 | 22.4 | 3.3 | 39.3 | 18.7 |
| 0 3 1 | 2.7618 | 32.39 | 2 | 61.2 | 22.8 | 31.3 | 11.3 |
| 1 2 3 | 2.7276 | 32.81 | 2 | 23.2 | 3.2 | 27.5 | 8.5 |
| 1 2 −2 | 2.7148 | 32.97 | 2 | 92.7 | 50.3 | 63.2 | 44.6 |
| 2 1 3 | 2.7092 | 33.04 | 2 | 39.2 | 9.0 | 25.0 | 6.9 |
| 1 −2 2 | 2.7016 | 33.13 | 2 | 42.2 | 10.3 | 29.3 | 9.5 |
| 1 3 2 | 2.6876 | 33.31 | 2 | 55.4 | 17.6 | 53.2 | 31.0 |
| 2 2 −1 | 2.6834 | 33.36 | 2 | 32.2 | 5.9 | 30.1 | 9.9 |
| 2 3 1 | 2.6546 | 33.74 | 2 | 49.5 | 13.7 | 50.6 | 27.3 |
| 2 0 3 | 2.6038 | 34.42 | 2 | 27.5 | 4.0 | 54.8 | 30.9 |
| −2 1 1 | 2.5906 | 34.60 | 2 | 47.6 | 12.0 | 36.2 | 13.4 |
| 2 2 3 | 2.5601 | 35.02 | 2 | 42.7 | 9.4 | 21.1 | 4.4 |
| 2 3 2 | 2.5296 | 35.46 | 2 | 46.8 | 10.9 | 18.4 | 3.3 |
| 0 2 3 | 2.5033 | 35.84 | 2 | 47.8 | 11.2 | 41.6 | 16.5 |
| 3 1 1 | 2.4743 | 36.28 | 2 | 43.7 | 9.1 | 26.3 | 6.5 |
| 0 3 2 | 2.4698 | 36.35 | 2 | 35.6 | 6.0 | 34.2 | 10.9 |
| 3 2 1 | 2.3971 | 37.49 | 2 | 23.8 | 2.5 | 37.4 | 12.3 |
| 1 −3 0 | 2.3942 | 37.54 | 2 | 64.8 | 18.6 | 63.9 | 35.9 |
| 2 0 −2 | 2.3887 | 37.63 | 2 | 28.5 | 3.6 | 58.3 | 29.7 |
| 1 1 −3 | 2.3855 | 37.68 | 2 | 30.5 | 4.1 | 45.1 | 17.8 |
| 2 −2 1 | 2.3671 | 37.98 | 2 | 29.0 | 3.6 | 50.9 | 22.3 |
| 2 −2 0 | 2.3565 | 38.16 | 2 | 33.9 | 4.9 | 46.1 | 18.1 |
| 3 1 0 | 2.3564 | 38.16 | 2 | 62.4 | 16.6 | 33.2 | 9.4 |
| 3 0 1 | 2.3556 | 38.17 | 2 | 62.2 | 16.4 | 57.0 | 27.6 |
| −1 1 3 | 2.3373 | 38.48 | 2 | 42.8 | 7.7 | 67.6 | 38.4 |
| 0 2 −3 | 2.3364 | 38.50 | 2 | 43.2 | 7.8 | 80.4 | 54.2 |
| 0 3 −2 | 2.3090 | 38.98 | 2 | 31.9 | 4.1 | 44.0 | 15.9 |
| 2 3 −1 | 2.2903 | 39.31 | 2 | 24.2 | 2.3 | 45.7 | 16.9 |
| 3 0 2 | 2.2866 | 39.37 | 2 | 25.6 | 2.6 | 37.1 | 11.1 |
| 1 0 4 | 2.2860 | 39.38 | 2 | 39.7 | 6.3 | 39.5 | 12.6 |
| 3 2 0 | 2.2777 | 39.53 | 2 | 44.5 | 7.8 | 74.9 | 44.9 |
| 2 3 3 | 2.2560 | 39.93 | 2 | 45.8 | 8.1 | 78.1 | 48.0 |
| 2 2 −2 | 2.2360 | 40.30 | 2 | 50.3 | 9.5 | 9.0 | 0.6 |
| 2 1 4 | 2.2021 | 40.95 | 2 | 55.7 | 11.3 | 80.9 | 49.1 |
| 0 0 4 | 2.1999 | 40.99 | 2 | 35.9 | 4.7 | 50.4 | 19.1 |
| −2 2 1 | 2.1951 | 41.09 | 2 | 24.7 | 2.2 | 50.9 | 19.3 |
| 1 2 4 | 2.1737 | 41.51 | 2 | 53.9 | 10.3 | 54.6 | 21.8 |
| 3 3 2 | 2.1445 | 42.10 | 2 | 12.2 | 0.5 | 42.8 | 13.1 |
| 1 −3 2 | 2.1346 | 42.31 | 2 | 40.3 | 5.5 | 46.7 | 15.5 |
| 0 4 0 | 2.1291 | 42.42 | 2 | 52.0 | 9.1 | 85.7 | 51.8 |
| 1 4 2 | 2.1250 | 42.51 | 2 | 48.9 | 8.0 | 59.4 | 24.8 |
| 0 3 3 | 2.1195 | 42.62 | 2 | 31.3 | 3.3 | 38.8 | 10.5 |
| −1 2 3 | 2.0939 | 43.17 | 2 | 48.1 | 7.5 | 38.3 | 10.1 |
| 3 0 3 | 2.0937 | 43.17 | 2 | 61.0 | 12.0 | 63.9 | 28.0 |
| 2 4 2 | 2.0864 | 43.33 | 2 | 40.1 | 5.2 | 36.8 | 9.2 |
| −1 3 2 | 2.0727 | 43.63 | 2 | 36.1 | 4.1 | 35.2 | 8.3 |
| 2 3 −2 | 1.9851 | 45.66 | 2 | 68.8 | 13.5 | 54.8 | 18.6 |
| 2 0 −3 | 1.9676 | 46.09 | 2 | 30.0 | 2.5 | 40.2 | 9.9 |
| 2 4 3 | 1.9318 | 47.00 | 2 | 50.2 | 6.7 | 40.6 | 9.7 |
| 1 1 −4 | 1.8989 | 47.86 | 2 | 45.2 | 5.2 | 49.5 | 14.0 |
| 1 3 −3 | 1.8942 | 47.99 | 2 | 54.4 | 7.5 | 54.8 | 17.1 |
| 1 −3 3 | 1.8875 | 48.17 | 2 | 58.6 | 8.7 | 42.5 | 10.2 |
| 0 4 −2 | 1.8634 | 48.84 | 2 | 50.9 | 6.3 | 47.1 | 12.3 |
| 4 2 2 | 1.8405 | 49.48 | 2 | 62.5 | 9.3 | 54.9 | 16.3 |
| 4 1 2 | 1.8379 | 49.56 | 2 | 46.0 | 5.0 | 58.4 | 18.4 |
| 4 1 1 | 1.8374 | 49.57 | 2 | 35.2 | 2.9 | 40.9 | 9.0 |
| 3 −2 1 | 1.8359 | 49.62 | 2 | 38.8 | 3.6 | 40.7 | 8.9 |
| 3 −2 0 | 1.8032 | 50.58 | 2 | 59.4 | 8.0 | 58.5 | 17.8 |
| 4 0 1 | 1.7605 | 51.90 | 2 | 23.5 | 1.2 | 41.3 | 8.5 |
| 4 0 2 | 1.7556 | 52.05 | 2 | 43.9 | 4.1 | 42.1 | 8.8 |
| 4 3 1 | 1.7513 | 52.19 | 2 | 46.0 | 4.5 | 42.1 | 8.8 |
| 2 4 −2 | 1.7275 | 52.96 | 2 | 34.6 | 2.4 | 47.9 | 11.1 |
| 2 5 0 | 1.7259 | 53.01 | 2 | 85.9 | 15.0 | 71.7 | 24.9 |
| 0 5 0 | 1.7033 | 53.78 | 2 | 45.8 | 4.1 | 48.9 | 11.3 |
| 1 3 5 | 1.6570 | 55.41 | 2 | 40.1 | 2.9 | 45.4 | 9.3 |
| 4 1 4 | 1.6369 | 56.14 | 2 | 40.2 | 2.9 | 51.5 | 11.7 |
| 4 2 −1 | 1.6242 | 56.62 | 2 | 31.5 | 1.7 | 48.5 | 10.2 |
| 4 4 3 | 1.5890 | 57.99 | 2 | 56.8 | 5.3 | 51.8 | 11.2 |
| 0 2 −5 | 1.5857 | 58.13 | 2 | 27.5 | 1.2 | 44.7 | 8.3 |
| −1 1 5 | 1.5729 | 58.65 | 2 | 38.4 | 2.4 | 53.4 | 11.7 |
| 2 −4 2 | 1.5537 | 59.44 | 2 | 48.3 | 3.7 | 56.7 | 13.0 |
| 3 −2 4 | 1.5446 | 59.83 | 2 | 61.4 | 5.8 | 56.3 | 12.7 |
| 1 1 6 | 1.5365 | 60.18 | 2 | 62.5 | 5.9 | 64.4 | 16.4 |
| 2 1 6 | 1.5364 | 60.18 | 2 | 40.3 | 2.5 | 62.5 | 15.4 |
| 2 5 4 | 1.5266 | 60.61 | 2 | 33.8 | 1.7 | 47.9 | 9.0 |
| 1 0 6 | 1.5229 | 60.77 | 2 | 50.6 | 3.8 | 45.3 | 8.0 |
| 3 −1 5 | 1.5220 | 60.81 | 2 | 48.8 | 3.5 | 46.4 | 8.4 |
| 1 4 5 | 1.5053 | 61.56 | 2 | 61.0 | 5.4 | 63.2 | 15.3 |
| 1 2 −5 | 1.4967 | 61.95 | 2 | 49.5 | 3.5 | 61.9 | 14.5 |
| −4 1 1 | 1.4964 | 61.97 | 2 | 71.2 | 7.2 | 67.7 | 17.4 |
| 4 1 −2 | 1.4880 | 62.35 | 2 | 67.8 | 6.5 | 60.9 | 13.9 |
| −2 4 2 | 1.4798 | 62.74 | 2 | 83.9 | 9.8 | 86.5 | 27.8 |
| 0 0 6 | 1.4666 | 63.37 | 2 | 68.2 | 6.3 | 54.1 | 10.7 |
| 1 −1 6 | 1.4644 | 63.48 | 2 | 36.8 | 1.8 | 55.6 | 11.3 |
| 3 1 6 | 1.4633 | 63.53 | 2 | 70.6 | 6.7 | 51.7 | 9.8 |
| 5 2 3 | 1.4632 | 63.53 | 2 | 48.7 | 3.2 | 63.1 | 14.5 |
| 2 −4 3 | 1.4614 | 63.62 | 2 | 55.1 | 4.1 | 52.3 | 10.0 |
| 4 0 −2 | 1.4553 | 63.92 | 2 | 60.4 | 4.9 | 53.8 | 10.5 |
| 4 5 3 | 1.4495 | 64.20 | 2 | 52.5 | 3.6 | 58.8 | 12.4 |
| 0 1 −6 | 1.4278 | 65.30 | 2 | 55.2 | 3.9 | 49.4 | 8.6 |
| −1 4 4 | 1.4248 | 65.46 | 2 | 36.9 | 1.7 | 50.4 | 8.9 |
| 2 6 3 | 1.4233 | 65.53 | 2 | 49.3 | 3.1 | 48.3 | 8.2 |
| 4 5 0 | 1.4141 | 66.01 | 2 | 64.6 | 5.2 | 64.9 | 14.6 |
| 5 0 2 | 1.4128 | 66.08 | 2 | 59.5 | 4.4 | 63.6 | 14.0 |
| 3 1 −4 | 1.4066 | 66.41 | 2 | 58.8 | 4.2 | 61.0 | 12.8 |
| 3 −2 5 | 1.3981 | 66.87 | 2 | 84.9 | 8.7 | 59.9 | 12.2 |
| 0 5 4 | 1.3976 | 66.89 | 2 | 82.3 | 8.2 | 92.9 | 29.3 |
| 4 4 5 | 1.3961 | 66.97 | 2 | 14.8 | 0.3 | 55.5 | 10.4 |
| 3 6 0 | 1.3878 | 67.43 | 2 | 50.7 | 3.1 | 59.1 | 11.7 |
| 5 3 4 | 1.3859 | 67.53 | 2 | 92.8 | 10.2 | 81.9 | 22.5 |
| −1 5 3 | 1.3754 | 68.12 | 2 | 63.7 | 4.7 | 85.1 | 24.0 |
| 1 −5 3 | 1.3707 | 68.39 | 2 | 83.2 | 8.0 | 65.8 | 14.3 |
| 1 6 −2 | 1.3431 | 70.00 | 2 | 48.0 | 2.5 | 57.5 | 10.6 |

## Limits

As a test, six supercells were drawn from the harmonic phonons' own distribution of displacements, with zero-point motion. This is the rms force that the harmonic constants miss in them, as a share of the whole, at the first of 100, 300 and 600 K where it passes 40%. The test's supercell is smaller than the phonons', and has harmonic constants of its own. A large share need not shift an element's mean frequency much.

| T (K) | All atoms of S1 | N | O | Al | P |
| --- | --- | --- | --- | --- | --- |
| 100 | 53% | 73% | 17% | 18% | 17% |

Texture, absorption, anomalous scattering and diffuse scattering are left out. In S1 53% of the rms force at 100 K isn't harmonic, so its values at that temperature and above are rough. No separate long-range electric term is added to the phonons, so the splitting of longitudinal from transverse optical modes is missing at Γ and rough near it.
